# Inelastic neutron scattering: KRbTa3AuO9, polymorph S25

The nominal charges in KRbTa3AuO9 are K +1, Rb +1, Ta +5, Au +1 and O -2.

The phonons here are calculated in the learned interatomic potential that was used for the structure search.

A neutron that creates a phonon loses that phonon's energy, so the scattering at each momentum transfer Q maps the spectrum. For one mode of angular frequency ω and eigenvector e, the strength is |Σ b·exp(−Q·U·Q/2)·(Q·e)/√m|²·(n + 1)·ħ/(2ω). Σ runs over the primitive cell's N atoms, b is the natural element's coherent scattering length in pymatgen's table, U the atom's mean square displacement, m its mass and n the mode's occupation. The dynamical matrix is taken at Q with the atoms' positions in its phases, so e already holds the phase factor through which the atoms interfere. S(Q, E) is the sum of the strengths in an energy bin, averaged over the directions of Q, and divided by N and by the bin's width. Modes under 0.1 THz are left out.

## Polymorph S25

The phonons are the learned potential's, from a supercell of 2400 atoms. In each of 40 shells of Q, 0.25 1/Å thick, 100 vectors were drawn at random. The table gives S(Q, E) in thousandths of fm² per meV and atom, averaged over ranges of Q in 1/Å. Empty rows are skipped. Below the optical modes the scattering comes from few of the vectors, and is the least sure. Warming fills the low modes, but its thermal factor also weakens every one-phonon line, so the warm spectrum can lie under the cold one at high energies.

| Energy (meV) | 20 K, Q 0 to 2 | 20 K, Q 2 to 4 | 20 K, Q 4 to 6 | 20 K, Q 6 to 8 | 20 K, Q 8 to 10 | 300 K, Q 2 to 10 |
| --- | --- | --- | --- | --- | --- | --- |
| 0.0 to 2.6 | 1.1 | 6.8 | 11.1 | 23.3 | 47.3 | 153.7 |
| 2.6 to 5.3 | 1.7 | 19.3 | 45.8 | 103.4 | 138.0 | 312.9 |
| 5.3 to 7.9 | 2.3 | 23.9 | 65.6 | 117.6 | 170.5 | 269.6 |
| 7.9 to 10.5 | 2.7 | 23.4 | 62.3 | 116.6 | 165.1 | 192.4 |
| 10.5 to 13.2 | 2.1 | 22.2 | 59.4 | 108.9 | 158.0 | 148.7 |
| 13.2 to 15.8 | 1.6 | 18.2 | 47.9 | 89.5 | 121.0 | 103.5 |
| 15.8 to 18.4 | 1.3 | 15.1 | 39.1 | 75.6 | 101.9 | 78.2 |
| 18.4 to 21.1 | 1.4 | 11.8 | 31.4 | 56.4 | 81.5 | 55.8 |
| 21.1 to 23.7 | 1.7 | 15.2 | 37.6 | 67.4 | 99.7 | 62.2 |
| 23.7 to 26.3 | 1.4 | 12.6 | 33.1 | 58.6 | 81.7 | 48.8 |
| 26.3 to 29.0 | 1.3 | 13.8 | 35.9 | 64.2 | 90.1 | 50.8 |
| 29.0 to 31.6 | 1.3 | 13.0 | 33.3 | 61.1 | 83.0 | 45.4 |
| 31.6 to 34.2 | 1.1 | 11.9 | 29.8 | 53.3 | 81.1 | 40.1 |
| 34.2 to 36.9 | 1.6 | 13.1 | 32.1 | 59.1 | 83.1 | 40.5 |
| 36.9 to 39.5 | 1.8 | 13.2 | 32.2 | 58.5 | 87.9 | 39.8 |
| 39.5 to 42.1 | 1.0 | 6.2 | 15.8 | 26.5 | 41.4 | 18.8 |
| 42.1 to 44.7 | 1.0 | 6.2 | 15.2 | 26.2 | 38.4 | 18.3 |
| 44.7 to 47.4 | 1.2 | 6.5 | 17.9 | 32.1 | 47.0 | 21.4 |
| 47.4 to 50.0 | 1.3 | 6.7 | 17.0 | 28.4 | 42.7 | 19.6 |
| 50.0 to 52.6 | 1.2 | 7.8 | 17.6 | 30.6 | 47.0 | 22.6 |
| 52.6 to 55.3 | 0.6 | 4.4 | 11.1 | 19.0 | 27.3 | 13.7 |
| 55.3 to 57.9 | 0.3 | 2.3 | 5.3 | 9.5 | 14.6 | 6.9 |
| 57.9 to 60.5 | 0.1 | 0.8 | 1.5 | 3.3 | 4.6 | 2.2 |
| 60.5 to 63.2 | 0.4 | 2.4 | 6.7 | 11.8 | 18.1 | 8.4 |
| 63.2 to 65.8 | 0.2 | 1.6 | 4.1 | 6.1 | 10.4 | 4.5 |
| 65.8 to 68.4 | 0.8 | 4.8 | 12.6 | 22.8 | 35.7 | 15.2 |
| 68.4 to 71.1 | 1.2 | 7.0 | 17.7 | 32.3 | 50.4 | 21.3 |
| 71.1 to 73.7 | 0.4 | 2.7 | 7.2 | 12.7 | 21.6 | 8.7 |
| 73.7 to 76.3 | 0.3 | 2.0 | 5.3 | 9.4 | 13.9 | 5.9 |
| 76.3 to 79.0 | 0.8 | 5.5 | 14.6 | 26.7 | 39.4 | 16.8 |
| 79.0 to 81.6 | 0.6 | 4.1 | 10.9 | 21.4 | 30.8 | 13.2 |
| 81.6 to 84.2 | 0.6 | 2.5 | 7.5 | 13.1 | 20.1 | 8.7 |
| 84.2 to 86.9 | 0.1 | 0.4 | 1.2 | 1.8 | 3.5 | 1.4 |
| 86.9 to 89.5 | 0.1 | 0.6 | 1.3 | 2.3 | 4.4 | 1.6 |
| 89.5 to 92.1 | 0.1 | 0.7 | 2.0 | 3.6 | 5.4 | 2.2 |
| 92.1 to 94.8 | 0.1 | 0.8 | 2.2 | 4.0 | 6.3 | 2.5 |
| 94.8 to 97.4 | 0.1 | 1.6 | 3.8 | 6.2 | 10.4 | 4.1 |
| 97.4 to 100.0 | 0.1 | 0.6 | 1.6 | 2.6 | 4.3 | 1.7 |
| 100.0 to 102.7 | 0.2 | 1.4 | 3.2 | 6.0 | 8.4 | 3.4 |
| 102.7 to 105.3 | 0.3 | 1.3 | 3.5 | 6.1 | 10.0 | 3.8 |
| 105.3 to 107.9 | 0.2 | 0.8 | 1.9 | 3.9 | 5.0 | 2.2 |
| 107.9 to 110.6 | 0.3 | 1.3 | 3.8 | 6.1 | 9.2 | 3.8 |
| 110.6 to 113.2 | 0.6 | 2.1 | 5.6 | 10.0 | 15.9 | 6.2 |
| 113.2 to 115.8 | 0.2 | 0.7 | 1.6 | 3.5 | 5.4 | 2.1 |
| 115.8 to 118.5 | 0.5 | 1.4 | 3.7 | 7.1 | 10.6 | 4.1 |
| 118.5 to 121.1 | 0.0 | 0.1 | 0.5 | 0.7 | 0.8 | 0.4 |

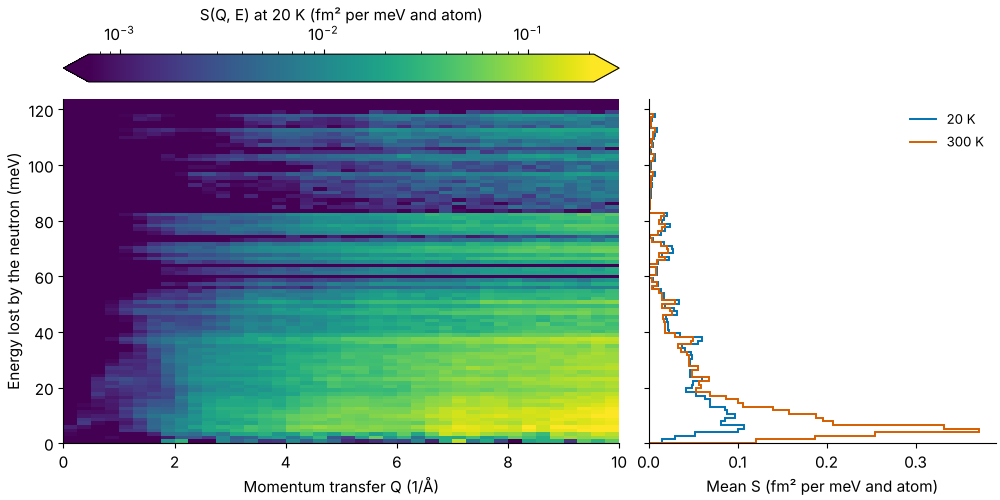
The coherent one-phonon scattering by a powder of S25 at 20 K (left, on a logarithmic scale), and its mean over Q from 2 to 10 1/Å at two temperatures (right). The speckle comes from sampling 100 vectors in each shell of Q.

These are the peaks of the mean spectrum at 20 K. A peak is a bin, 1.32 meV wide, that stands over three combined standard errors above the dip between it and any higher one. The search starts after the first bin that lies wholly above 0.1 THz, and at most the ten highest are listed.

| Energy (meV) | THz | S (fm² per meV and atom) | Standard error of S over ten batches of directions |
| --- | --- | --- | --- |
| 5.9 | 1.43 | 0.1076 | ±0.0017 |
| 9.9 | 2.39 | 0.0976 | ±0.0019 |
| 23.0 | 5.57 | 0.0604 | ±0.0010 |
| 27.0 | 6.52 | 0.0551 | ±0.0009 |
| 37.5 | 9.07 | 0.0605 | ±0.0010 |
| 46.7 | 11.30 | 0.0325 | ±0.0005 |
| 50.7 | 12.25 | 0.0341 | ±0.0007 |
| 66.5 | 16.07 | 0.0232 | ±0.0005 |
| 69.1 | 16.71 | 0.0274 | ±0.0004 |
| 78.3 | 18.94 | 0.0240 | ±0.0003 |

## Limits

As a test, six supercells were drawn from the harmonic phonons' own distribution of displacements, with zero-point motion. This is the rms force that the harmonic constants miss in them, as a share of the whole, at the first of 100, 300 and 600 K where it passes 40%. The test's supercell is smaller than the phonons', and has harmonic constants of its own. A large share need not shift an element's mean frequency much.

| T (K) | All atoms of S25 | O | K | Rb | Ta | Au |
| --- | --- | --- | --- | --- | --- | --- |
| 600 | 31% | 30% | 40% | 41% | 32% | 25% |

The bars cover the sampling alone. Incoherent scattering, absorption, scattering by several phonons and the modes' widths are left out, as is which Q and E an instrument can reach. For Rb in S25 41% of the rms force isn't harmonic at 600 K, so that element's motion is rough from there. No separate long-range electric term is added to the phonons, so the splitting of longitudinal from transverse optical modes is missing at Γ and rough near it.
